# Thermoelectric transport: VCo5F20, polymorph S9

The bands are VASP's, in r²SCAN, with a Hubbard U where the polymorph has one.

The nominal charges in VCo5F20 are V +5, Co +3 and F -1.

## Thermoelectric transport in VCo5F20 (S9)

The values are those of state S9, which stands for the polymorph. The bands, and any rates of scattering, are those of the calculation of the carriers.

### From the bands alone

The Seebeck coefficient S is the mean entropy that a carrier takes with it, over its charge. It depends on how the time between collisions changes with energy, and not on its size, so with few carriers, all of one kind, the bands nearly settle it. Rigid bands are filled to each doping. Two simple models show how much it hangs on the scattering: one time for all carriers, and a rate in proportion to the density of states, as sound waves give. σ/τ is the conductivity for each second of that one time. A mean S is tr(σS)/tr σ, in which each direction counts by its conductivity, so off-diagonal terms can put it outside the three entries shown. The second model's rate can turn the sign of S, which is that model's doing and no prediction. Where heat excites about as many carriers as the doping gives, electrons and holes cancel in S, which then hangs on the gap and on the ratio of their times.

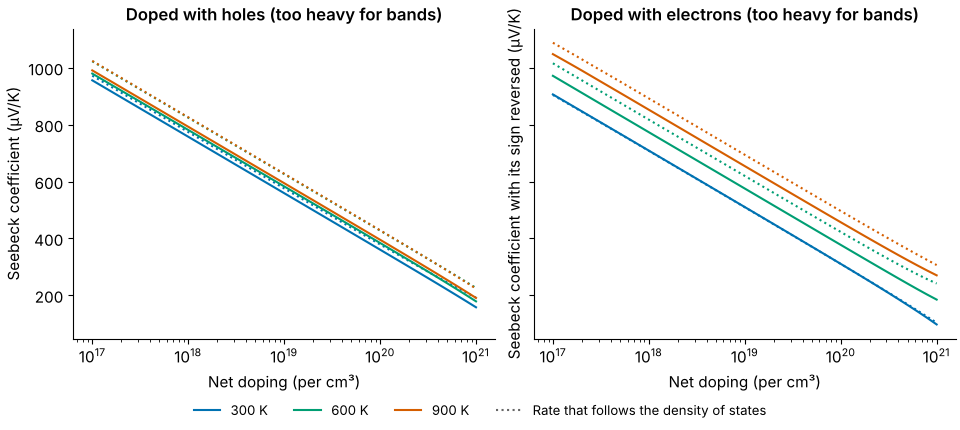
The Seebeck coefficient of VCo5F20 (S9) from its bands alone, for grains side by side. Solid lines give every carrier the same time between collisions, and dotted ones a rate of scattering in proportion to the density of states. Where the carriers are too heavy for bands, the values are only formal.

With holes, which are too heavy for band transport, so that these are formal values, BoltzTraP2's sums give the following, with S in μV/K:

| T (K) | Net doping per cm³ | Fermi level into the band (eV) | S xx | S yy | S zz | Mean S | Mean S in the second model | σ/τ (S/(m s)) |
| --- | --- | --- | --- | --- | --- | --- | --- | --- |
| 300 | 10¹⁷ | −0.239 | +909 | +972 | +908 | +956 | +972 | 2.59×10¹⁴ |
| 300 | 3×10¹⁷ | −0.210 | +814 | +877 | +814 | +861 | +878 | 7.76×10¹⁴ |
| 300 | 10¹⁸ | −0.179 | +710 | +774 | +710 | +758 | +774 | 2.59×10¹⁵ |
| 300 | 3×10¹⁸ | −0.151 | +616 | +679 | +615 | +663 | +680 | 7.76×10¹⁵ |
| 300 | 10¹⁹ | −0.119 | +512 | +575 | +512 | +559 | +576 | 2.59×10¹⁶ |
| 300 | 3×10¹⁹ | −0.091 | +417 | +481 | +417 | +464 | +482 | 7.75×10¹⁶ |
| 300 | 10²⁰ | −0.059 | +313 | +377 | +313 | +360 | +379 | 2.57×10¹⁷ |
| 300 | 3×10²⁰ | −0.028 | +218 | +281 | +219 | +265 | +287 | 7.61×10¹⁷ |
| 300 | 10²¹ | +0.011 | +112 | +175 | +115 | +158 | +191 | 2.42×10¹⁸ |
| 600 | 10¹⁷ | −0.513 | +955 | +1005 | +970 | +980 | +1023 | 2.03×10¹⁴ |
| 600 | 3×10¹⁷ | −0.457 | +861 | +910 | +876 | +885 | +928 | 6.09×10¹⁴ |
| 600 | 10¹⁸ | −0.394 | +758 | +807 | +773 | +781 | +825 | 2.03×10¹⁵ |
| 600 | 3×10¹⁸ | −0.337 | +663 | +712 | +679 | +687 | +730 | 6.09×10¹⁵ |
| 600 | 10¹⁹ | −0.275 | +559 | +609 | +575 | +583 | +626 | 2.03×10¹⁶ |
| 600 | 3×10¹⁹ | −0.218 | +465 | +514 | +481 | +488 | +531 | 6.08×10¹⁶ |
| 600 | 10²⁰ | −0.155 | +361 | +410 | +377 | +384 | +428 | 2.02×10¹⁷ |
| 600 | 3×10²⁰ | −0.096 | +265 | +315 | +284 | +288 | +332 | 5.97×10¹⁷ |
| 600 | 10²¹ | −0.024 | +160 | +209 | +185 | +179 | +226 | 1.89×10¹⁸ |
| 900 | 10¹⁷ | −0.797 | +996 | +1030 | +1070 | +991 | +1024 | 1.64×10¹⁴ |
| 900 | 3×10¹⁷ | −0.712 | +902 | +936 | +978 | +896 | +930 | 4.93×10¹⁴ |
| 900 | 10¹⁸ | −0.618 | +798 | +832 | +878 | +793 | +826 | 1.64×10¹⁵ |
| 900 | 3×10¹⁸ | −0.533 | +704 | +738 | +784 | +698 | +731 | 4.93×10¹⁵ |
| 900 | 10¹⁹ | −0.439 | +600 | +634 | +681 | +594 | +628 | 1.64×10¹⁶ |
| 900 | 3×10¹⁹ | −0.354 | +505 | +539 | +587 | +499 | +533 | 4.92×10¹⁶ |
| 900 | 10²⁰ | −0.260 | +402 | +435 | +484 | +395 | +429 | 1.63×10¹⁷ |
| 900 | 3×10²⁰ | −0.171 | +307 | +340 | +393 | +299 | +333 | 4.82×10¹⁷ |
| 900 | 10²¹ | −0.067 | +204 | +236 | +303 | +191 | +223 | 1.52×10¹⁸ |

With four different tenths of the k-points left out of the fit, the mean S at 300 K and 10¹⁹ holes per cm³ is +559.5, +559.7, +559.3 and +559.5.

With electrons, which are too heavy for band transport, so that these are formal values, BoltzTraP2's sums give the following, with S in μV/K:

| T (K) | Net doping per cm³ | Fermi level into the band (eV) | S xx | S yy | S zz | Mean S | Mean S in the second model | σ/τ (S/(m s)) |
| --- | --- | --- | --- | --- | --- | --- | --- | --- |
| 300 | 10¹⁷ | −0.257 | −911 | −901 | −921 | −906 | −904 | 6.27×10¹² |
| 300 | 3×10¹⁷ | −0.229 | −817 | −806 | −826 | −812 | −811 | 1.88×10¹³ |
| 300 | 10¹⁸ | −0.198 | −714 | −703 | −723 | −709 | −708 | 6.27×10¹³ |
| 300 | 3×10¹⁸ | −0.169 | −620 | −608 | −628 | −614 | −613 | 1.88×10¹⁴ |
| 300 | 10¹⁹ | −0.138 | −516 | −504 | −525 | −510 | −510 | 6.25×10¹⁴ |
| 300 | 3×10¹⁹ | −0.110 | −421 | −409 | −430 | −415 | −415 | 1.86×10¹⁵ |
| 300 | 10²⁰ | −0.078 | −317 | −304 | −325 | −310 | −310 | 6.07×10¹⁵ |
| 300 | 3×10²⁰ | −0.048 | −220 | −205 | −226 | −213 | −214 | 1.70×10¹⁶ |
| 300 | 10²¹ | −0.012 | −109 | −87 | −108 | −97 | −103 | 4.41×10¹⁶ |
| 600 | 10¹⁷ | −0.539 | −1000 | −942 | −1019 | −972 | −1016 | 2.96×10¹² |
| 600 | 3×10¹⁷ | −0.483 | −906 | −848 | −924 | −877 | −921 | 8.88×10¹² |
| 600 | 10¹⁸ | −0.420 | −802 | −744 | −821 | −773 | −818 | 2.96×10¹³ |
| 600 | 3×10¹⁸ | −0.364 | −707 | −650 | −726 | −679 | −723 | 8.88×10¹³ |
| 600 | 10¹⁹ | −0.301 | −604 | −546 | −623 | −575 | −620 | 2.96×10¹⁴ |
| 600 | 3×10¹⁹ | −0.244 | −509 | −451 | −528 | −481 | −525 | 8.83×10¹⁴ |
| 600 | 10²⁰ | −0.181 | −406 | −347 | −426 | −377 | −423 | 2.90×10¹⁵ |
| 600 | 3×10²⁰ | −0.123 | −314 | −251 | −334 | −283 | −331 | 8.36×10¹⁵ |
| 600 | 10²¹ | −0.053 | −219 | −144 | −244 | −185 | −241 | 2.42×10¹⁶ |
| 900 | 10¹⁷ | −0.830 | −1071 | −1000 | −1133 | −1048 | −1088 | 2.43×10¹² |
| 900 | 3×10¹⁷ | −0.744 | −977 | −912 | −1038 | −956 | −995 | 7.31×10¹² |
| 900 | 10¹⁸ | −0.651 | −873 | −810 | −934 | −853 | −892 | 2.44×10¹³ |
| 900 | 3×10¹⁸ | −0.566 | −779 | −715 | −840 | −758 | −798 | 7.31×10¹³ |
| 900 | 10¹⁹ | −0.472 | −675 | −611 | −736 | −654 | −694 | 2.44×10¹⁴ |
| 900 | 3×10¹⁹ | −0.387 | −580 | −517 | −642 | −560 | −600 | 7.30×10¹⁴ |
| 900 | 10²⁰ | −0.293 | −477 | −414 | −539 | −457 | −497 | 2.42×10¹⁵ |
| 900 | 3×10²⁰ | −0.205 | −384 | −320 | −447 | −365 | −404 | 7.13×10¹⁵ |
| 900 | 10²¹ | −0.104 | −287 | −223 | −353 | −270 | −306 | 2.26×10¹⁶ |

With four different tenths of the k-points left out of the fit, the mean S at 300 K and 10¹⁹ electrons per cm³ is −510.3, −510.3, −510.3 and −510.2.

### Limits

The error bar on a Seebeck coefficient from the bands alone is its largest change when a tenth of the k-points is left out of the fit. That covers the sampling alone, and not the functional or the model. U − J is 3.3 eV on Co d, as fixed by matching HSE06's moment in this compound. The moments were started opposed, as in the lowest of the calculated orders, and the cell ended with 4.0 μB. That state is kept at every temperature. That parts the two spins' edges by 1 meV for holes and 60 meV for electrons. Once heat disorders the moments both spins would count alike, which can double a band's effective density of states and add up to (k/e) ln 2 to the size of its Seebeck coefficient. Any open shell's filling is the one in which the run settled, and wasn't compared with others. No power factor is given. Moments that heat has disordered would scatter the carriers and change their bands, which this calculation leaves out. The holes are so heavy that they may hop, and the Seebeck coefficient of a band then doesn't apply. The electrons are so heavy that they may hop, and the Seebeck coefficient of a band then doesn't apply. The bands are taken as rigid, and as they are at 0 K. Whether the crystal can be doped so far, or survives these temperatures, isn't decided here.

These sums stopped too short a way from the chemical potential, and so left out some carriers at light dopings. With them, the worst values change as follows, in μV/K, and their neighbours by less: −1088 (electrons, 900 K, 10¹⁷ per cm³, with the rate following the density of states) becomes −1053.
